# Inelastic neutron scattering: Cs6SrCaEuHg2PbCl18, polymorph F3

The nominal charges in Cs6SrCaEuHg2PbCl18 are Cs +1, Sr +2, Ca +2, Eu +2, Hg +2, Pb +2 and Cl -1.

The phonons here are calculated in the learned interatomic potential that was used for the structure search.

A neutron that creates a phonon loses that phonon's energy, so the scattering at each momentum transfer Q maps the spectrum. For one mode of angular frequency ω and eigenvector e, the strength is |Σ b·exp(−Q·U·Q/2)·(Q·e)/√m|²·(n + 1)·ħ/(2ω). Σ runs over the primitive cell's N atoms, b is the natural element's coherent scattering length in pymatgen's table, U the atom's mean square displacement, m its mass and n the mode's occupation. The dynamical matrix is taken at Q with the atoms' positions in its phases, so e already holds the phase factor through which the atoms interfere. S(Q, E) is the sum of the strengths in an energy bin, averaged over the directions of Q, and divided by N and by the bin's width. Modes under 0.1 THz are left out.

Polymorph F3 is an ensemble of orderings, and the values are those of ordering F3-358 (P1, 60 atoms) alone. It stands for 18% of the weight at 300 K, which is its own and that of any other orderings that weren't calculated and are assigned to it. It is periodic, so disorder among the sites isn't included.

## Ordering F3-358

The phonons are the learned potential's, from a supercell of 300 atoms. In each of 40 shells of Q, 0.25 1/Å thick, 100 vectors were drawn at random. The table gives S(Q, E) in thousandths of fm² per meV and atom, averaged over ranges of Q in 1/Å. Empty rows are skipped. Below the optical modes the scattering comes from few of the vectors, and is the least sure. Warming fills the low modes, but its thermal factor also weakens every one-phonon line, so the warm spectrum can lie under the cold one at high energies.

| Energy (meV) | 20 K, Q 0 to 2 | 20 K, Q 2 to 4 | 20 K, Q 4 to 6 | 20 K, Q 6 to 8 | 20 K, Q 8 to 10 | 300 K, Q 2 to 10 |
| --- | --- | --- | --- | --- | --- | --- |
| 0.0 to 1.0 | 2.2 | 34.4 | 80.1 | 235.4 | 420.2 | 488.8 |
| 1.0 to 2.0 | 14.6 | 168.6 | 373.6 | 605.4 | 718.9 | 1183.3 |
| 2.0 to 3.0 | 29.7 | 280.0 | 574.7 | 1063.1 | 1494.9 | 1451.2 |
| 3.0 to 4.0 | 33.6 | 308.3 | 703.6 | 1196.4 | 1677.9 | 1395.2 |
| 4.0 to 5.0 | 35.5 | 291.1 | 714.5 | 1160.0 | 1653.6 | 1239.2 |
| 5.0 to 6.1 | 25.4 | 209.2 | 510.6 | 894.7 | 1227.2 | 823.9 |
| 6.1 to 7.1 | 28.5 | 215.1 | 535.3 | 852.4 | 1198.3 | 656.9 |
| 7.1 to 8.1 | 31.6 | 222.6 | 542.3 | 899.6 | 1229.5 | 573.6 |
| 8.1 to 9.1 | 28.7 | 215.3 | 514.7 | 832.2 | 1151.5 | 479.9 |
| 9.1 to 10.1 | 29.0 | 214.6 | 516.6 | 875.1 | 1131.6 | 440.7 |
| 10.1 to 11.1 | 29.6 | 211.2 | 514.0 | 854.0 | 1164.8 | 413.5 |
| 11.1 to 12.1 | 27.4 | 192.4 | 478.6 | 797.5 | 1059.9 | 357.2 |
| 12.1 to 13.1 | 20.9 | 135.6 | 339.9 | 578.2 | 790.5 | 242.2 |
| 13.1 to 14.1 | 20.4 | 126.6 | 320.9 | 549.4 | 735.4 | 216.8 |
| 14.1 to 15.1 | 15.3 | 91.5 | 236.9 | 385.4 | 525.0 | 146.9 |
| 15.1 to 16.1 | 8.6 | 54.2 | 144.3 | 237.9 | 315.2 | 94.4 |
| 16.1 to 17.1 | 5.5 | 36.0 | 90.0 | 154.3 | 214.0 | 62.2 |
| 17.1 to 18.2 | 2.2 | 17.0 | 45.2 | 74.8 | 100.8 | 30.2 |
| 18.2 to 19.2 | 3.6 | 24.2 | 61.8 | 105.7 | 146.3 | 42.6 |
| 19.2 to 20.2 | 3.9 | 30.3 | 74.1 | 129.4 | 178.8 | 54.9 |
| 20.2 to 21.2 | 3.3 | 23.8 | 63.5 | 100.9 | 142.1 | 43.1 |
| 21.2 to 22.2 | 2.7 | 16.0 | 38.1 | 63.0 | 88.8 | 25.6 |
| 22.2 to 23.2 | 2.1 | 12.8 | 31.8 | 55.1 | 79.8 | 21.1 |
| 23.2 to 24.2 | 3.5 | 21.4 | 49.9 | 90.7 | 126.2 | 35.9 |
| 24.2 to 25.2 | 2.3 | 14.2 | 36.4 | 63.3 | 86.1 | 24.1 |
| 25.2 to 26.2 | 1.5 | 10.2 | 25.0 | 41.0 | 58.3 | 15.6 |
| 26.2 to 27.2 | 3.2 | 19.0 | 48.0 | 83.1 | 120.3 | 29.5 |
| 27.2 to 28.2 | 5.1 | 27.6 | 66.7 | 115.2 | 162.6 | 39.5 |
| 28.2 to 29.3 | 4.6 | 22.6 | 59.1 | 101.0 | 146.5 | 36.7 |
| 29.3 to 30.3 | 3.3 | 17.7 | 42.6 | 72.9 | 102.8 | 26.5 |
| 30.3 to 31.3 | 3.2 | 18.6 | 46.6 | 83.0 | 117.3 | 28.6 |
| 31.3 to 32.3 | 4.8 | 25.3 | 65.9 | 117.2 | 160.6 | 38.3 |
| 32.3 to 33.3 | 2.2 | 12.3 | 30.3 | 52.4 | 70.4 | 17.2 |
| 33.3 to 34.3 | 2.2 | 11.0 | 30.7 | 53.3 | 73.1 | 17.5 |
| 34.3 to 35.3 | 1.9 | 10.1 | 24.2 | 45.4 | 63.4 | 14.8 |
| 35.3 to 36.3 | 1.8 | 9.5 | 23.2 | 45.6 | 61.9 | 13.6 |
| 36.3 to 37.3 | 1.3 | 7.8 | 18.5 | 33.2 | 49.0 | 10.1 |
| 37.3 to 38.3 | 1.0 | 4.6 | 12.4 | 24.6 | 34.4 | 6.7 |
| 38.3 to 39.3 | 1.2 | 5.0 | 14.1 | 26.9 | 38.8 | 7.7 |

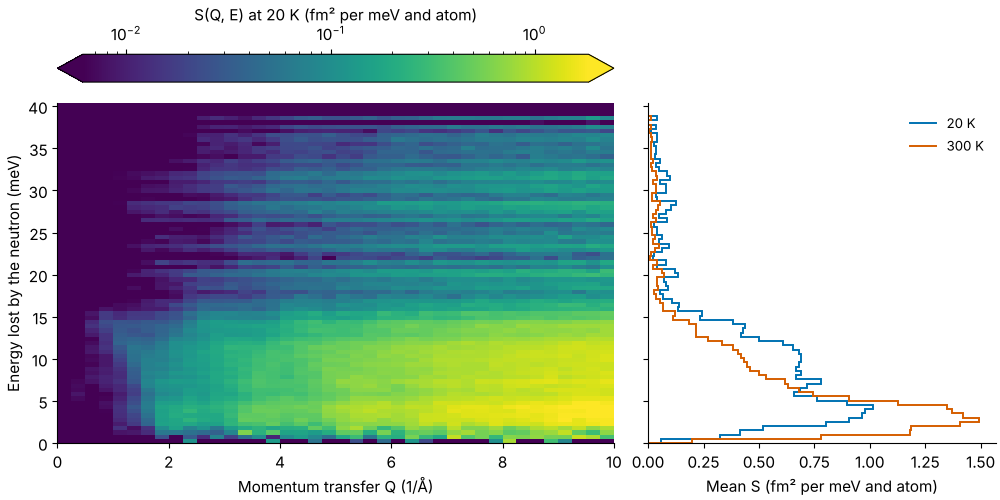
The coherent one-phonon scattering by a powder of ordering F3-358 at 20 K (left, on a logarithmic scale), and its mean over Q from 2 to 10 1/Å at two temperatures (right). The speckle comes from sampling 100 vectors in each shell of Q.

These are the peaks of the mean spectrum at 20 K. A peak is a bin, 0.50 meV wide, that stands over three combined standard errors above the dip between it and any higher one. The search starts after the first bin that lies wholly above 0.1 THz, and at most the ten highest are listed.

| Energy (meV) | THz | S (fm² per meV and atom) | Standard error of S over ten batches of directions |
| --- | --- | --- | --- |
| 4.3 | 1.04 | 1.0142 | ±0.0068 |
| 7.3 | 1.77 | 0.7780 | ±0.0091 |
| 18.4 | 4.45 | 0.0891 | ±0.0019 |
| 19.9 | 4.82 | 0.1361 | ±0.0019 |
| 21.4 | 5.18 | 0.0821 | ±0.0010 |
| 23.5 | 5.67 | 0.0954 | ±0.0012 |
| 26.5 | 6.40 | 0.0865 | ±0.0023 |
| 28.5 | 6.89 | 0.1243 | ±0.0014 |
| 30.0 | 7.26 | 0.0804 | ±0.0015 |
| 31.5 | 7.62 | 0.0978 | ±0.0010 |

## Limits

As a test, six supercells were drawn from the harmonic phonons' own distribution of displacements, with zero-point motion. This is the rms force that the harmonic constants miss in them, as a share of the whole, at the first of 100, 300 and 600 K where it passes 40%. A large share need not shift an element's mean frequency much.

| T (K) | All atoms of ordering F3-358 | Cl | Ca | Sr | Cs | Eu | Hg | Pb |
| --- | --- | --- | --- | --- | --- | --- | --- | --- |
| 100 | 29% | 28% | 19% | 19% | 44% | 22% | 33% | 27% |
| 300 | 58% | 58% | 31% | 32% | 70% | 31% | 63% | 50% |

Ordering F3-32 gives no value. In the learned potential 0.44% of its harmonic modes are imaginary beyond 0.3i THz, down to 0.80i THz, in a supercell of 1440 atoms. Most of those modes are interpolated between the supercell's own wave vectors. At q = (0, 1/2, 0) in the conventional cell's reciprocal axes, interpolation gives 0.81i THz, and a supercell that holds that wave vector gives 0.81i THz. So the structure may distort when cold. Values that start from harmonic phonons are given only where that share is at most 0.3%. Thermal motion may still hold the structure, which only dynamics can show. The bars cover the sampling alone. Incoherent scattering, absorption, scattering by several phonons and the modes' widths are left out, as is which Q and E an instrument can reach. For these phonons DFT's structure of ordering F3-358 was relaxed afresh in the learned potential, which changed it by −0.2% in volume and up to 0.40 Å in an atom's place. The phonons are those of the result, which can differ from the search's structure too. With the force constants interpolated between the supercell's own wave vectors, ordering F3-358 has imaginary modes down to 1.02i THz, which are left out of any sum that meets them. At q = (1/2, 1/2, 0) in the conventional cell's reciprocal axes, interpolation gives 1.02i THz, and a supercell that holds that wave vector gives 1.02i THz. So the structure may distort when cold, and values that hang on the lowest modes are unsure. In ordering F3-358 58% of the rms force at 300 K isn't harmonic, so its values at that temperature and above are rough. For Cs in ordering F3-358 44% of the rms force isn't harmonic at 100 K, so that element's motion is rough from there. No separate long-range electric term is added to the phonons, so the splitting of longitudinal from transverse optical modes is missing at Γ and rough near it. Neutrons are strongly absorbed by natural Eu and Hg, and that absorption is left out. The potential has no spins, and magnetic scattering is left out. The scattering length of Eu is complex and depends on energy, and one real number is used for it.
